# Isotope shifts of the vibrations: Si3SnGeO9, polymorph F1

The nominal charges in Si3SnGeO9 are Si +4, Sn +2, Ge +4 and O -2.

## Ordering F1-28 (P1)

It stands for 66% of the polymorph at 300 K. Its modes are its own, so what follows isn't averaged with other orderings.

The modes are from r²SCAN+rVV10, in our DFT code.

Changing an isotope changes the masses and leaves the force constants alone, so the shifts show which atoms each line belongs to. The dynamical matrix was built again from the force constants that were calculated for the vibrations at Γ, with each of the elements below in turn given another mass, and modes were paired by the overlap of their eigenvectors. A star marks a pair whose squared overlap is under 0.7, where the new mass mixes neighbouring modes and the shift means little. The masses are physical constants.

| Element | Usual mass (amu) | Substituted mass (amu) |
| --- | --- | --- |
| O | 15.999 | 17.999 |
| Si | 28.085 | 29.974 |
| Ge | 72.630 | 75.921 |
| Sn | 118.710 | 123.905 |

| cm⁻¹ | Symmetry | O's share (%), and shift with ¹⁸O (cm⁻¹) | Si's share (%), and shift with ³⁰Si (cm⁻¹) | Ge's share (%), and shift with ⁷⁶Ge (cm⁻¹) | Sn's share (%), and shift with ¹²⁴Sn (cm⁻¹) |
| --- | --- | --- | --- | --- | --- |
| 31.7 | A | 36, -0.69 | 14, -0.15 | 20, -0.14 | 30, -0.21 |
| 38.1 | A | 37, -0.86 | 23, -0.29 | 18, -0.16 | 22, -0.18 |
| 42.9 | A | 26, -0.83* | 10, -0.15 | 8, -0.08 | 55, -0.52 |
| 43.4 | A | 45, -1.03* | 21, -0.29 | 25, -0.24 | 10, -0.09 |
| 47.3 | A | 45, -1.27 | 21, -0.33 | 15, -0.16 | 19, -0.20 |
| 52.1 | A | 53, -1.67 | 27, -0.47 | 5, -0.06 | 15, -0.17 |
| 56.5 | A | 45, -1.51 | 14, -0.25 | 27, -0.35 | 14, -0.18 |
| 61.5 | A | 61, -2.22 | 25, -0.51 | 11, -0.16 | 3, -0.05 |
| 66.3 | A | 57, -2.35 | 18, -0.41 | 9, -0.13 | 16, -0.24 |
| 68.4 | A | 51, -2.05 | 18, -0.42 | 13, -0.19 | 18, -0.26 |
| 72.5 | A | 36, -1.50 | 8, -0.20 | 9, -0.15 | 47, -0.71 |
| 74.0 | A | 37, -1.65 | 20, -0.48 | 5, -0.09 | 38, -0.61 |
| 75.6 | A | 38, -1.86 | 15, -0.38 | 16, -0.27 | 31, -0.54 |
| 83.8 | A | 43, -2.03 | 4, -0.11 | 5, -0.09 | 48, -0.83 |
| 88.5 | A | 30, -1.68 | 9, -0.28 | 4, -0.09 | 57, -1.08 |
| 90.6 | A | 41, -2.20 | 9, -0.28 | 15, -0.31 | 35, -0.68 |
| 94.9 | A | 42, -2.32 | 9, -0.28 | 7, -0.15 | 42, -0.81 |
| 103.2 | A | 73, -4.42 | 6, -0.22 | 6, -0.14 | 15, -0.33 |
| 106.6 | A | 64, -4.06 | 9, -0.32 | 10, -0.24 | 17, -0.39 |
| 109.8 | A | 47, -3.15 | 6, -0.22 | 13, -0.32 | 34, -0.80 |
| 114.7 | A | 49, -3.35 | 11, -0.42 | 16, -0.41 | 24, -0.60 |
| 121.5 | A | 38, -2.29* | 12, -0.49 | 14, -0.39 | 35, -0.94 |
| 122.3 | A | 52, -4.24* | 15, -0.61 | 4, -0.12 | 28, -0.71 |
| 126.7 | A | 51, -3.61 | 14, -0.59 | 9, -0.27 | 26, -0.69 |
| 134.0 | A | 49, -3.95 | 11, -0.50 | 8, -0.25 | 31, -0.89 |
| 138.3 | A | 64, -5.24 | 10, -0.44 | 7, -0.22 | 19, -0.59 |
| 140.7 | A | 53, -4.42 | 9, -0.40 | 6, -0.19 | 33, -0.99 |
| 144.4 | A | 55, -4.90 | 10, -0.50 | 8, -0.28 | 27, -0.85 |
| 149.2 | A | 54, -5.03 | 14, -0.74 | 14, -0.50 | 17, -0.53 |
| 150.8 | A | 70, -6.02 | 14, -0.65 | 5, -0.16 | 12, -0.37 |
| 153.1 | A | 68, -5.97 | 11, -0.57 | 15, -0.51 | 5, -0.19 |
| 164.0 | A | 43, -5.14* | 9, -0.50 | 6, -0.20 | 43, -1.66 |
| 165.2 | A | 70, -6.85 | 10, -0.55 | 11, -0.39 | 9, -0.38 |
| 166.4 | A | 60, -5.39* | 12, -0.68 | 10, -0.38 | 18, -0.52 |
| 170.0 | A | 54, -4.91 | 10, -0.58 | 13, -0.50 | 23, -0.77 |
| 173.3 | A | 55, -5.09 | 9, -0.54 | 4, -0.18 | 31, -1.08 |
| 174.3 | A | 73, -7.07 | 14, -0.82 | 5, -0.20 | 7, -0.25 |
| 181.3 | A | 65, -6.63 | 16, -0.95 | 10, -0.41 | 9, -0.31 |
| 189.9 | A | 62, -6.75 | 12, -0.79 | 13, -0.54 | 13, -0.51 |
| 196.2 | A | 68, -7.76 | 14, -0.91 | 14, -0.61 | 4, -0.16 |
| 214.5 | A | 68, -8.51 | 14, -1.02 | 9, -0.45 | 9, -0.42 |
| 216.3 | A | 65, -8.22 | 13, -0.96 | 18, -0.84 | 5, -0.21 |
| 218.0 | A | 46, -5.99 | 7, -0.51 | 41, -1.97 | 6, -0.26 |
| 228.8 | A | 63, -8.79 | 10, -0.77 | 22, -1.19 | 5, -0.26 |
| 232.3 | A | 58, -7.87 | 10, -0.80 | 25, -1.23 | 7, -0.33 |
| 236.9 | A | 81, -10.90 | 11, -0.84 | 5, -0.27 | 3, -0.17 |
| 240.1 | A | 72, -10.22 | 16, -1.25 | 8, -0.42 | 4, -0.22 |
| 242.5 | A | 78, -10.87 | 8, -0.65 | 10, -0.58 | 3, -0.14 |
| 251.5 | A | 79, -11.46 | 12, -1.01 | 7, -0.41 | 2, -0.10 |
| 254.5 | A | 68, -9.93 | 16, -1.36 | 13, -0.74 | 3, -0.17 |
| 258.3 | A | 67, -10.17 | 11, -0.96 | 20, -1.18 | 2, -0.10 |
| 263.9 | A | 63, -9.86 | 11, -0.97 | 24, -1.46 | 2, -0.10 |
| 267.3 | A | 72, -10.96 | 13, -1.14 | 14, -0.81 | 2, -0.08 |
| 271.6 | A | 65, -10.26 | 15, -1.29 | 17, -1.02 | 3, -0.18 |
| 278.6 | A | 77, -12.40 | 16, -1.52 | 5, -0.32 | 2, -0.11 |
| 283.9 | A | 75, -12.35 | 17, -1.70 | 6, -0.37 | 2, -0.09 |
| 289.0 | A | 73, -12.57 | 11, -1.06 | 14, -0.91 | 2, -0.12 |
| 292.0 | A | 75, -12.95 | 15, -1.63 | 7, -0.44 | 3, -0.18 |
| 293.4 | A | 77, -13.00 | 14, -1.26 | 6, -0.36 | 2, -0.14 |
| 304.3 | A | 74, -13.35* | 7, -0.89 | 17, -1.28 | 1, -0.09 |
| 305.9 | A | 77, -12.97* | 12, -1.11 | 10, -0.50 | 2, -0.10 |
| 311.2 | A | 84, -15.12 | 13, -1.41 | 2, -0.13 | 1, -0.05 |
| 316.4 | A | 77, -14.00 | 10, -1.05 | 12, -0.83 | 1, -0.08 |
| 322.3 | A | 80, -14.99 | 16, -1.66 | 3, -0.22 | 1, -0.06 |
| 328.5 | A | 74, -14.10 | 15, -1.61 | 9, -0.68 | 2, -0.17 |
| 333.1 | A | 76, -14.65 | 17, -1.81 | 5, -0.37 | 2, -0.13 |
| 337.1 | A | 89, -17.60 | 7, -1.01 | 2, -0.17 | 1, -0.07 |
| 339.1 | A | 85, -16.29 | 10, -1.01 | 3, -0.25 | 1, -0.09 |
| 343.4 | A | 83, -16.33 | 8, -0.95 | 7, -0.51 | 2, -0.15 |
| 350.1 | A | 84, -17.11 | 11, -1.29 | 4, -0.29 | 1, -0.10 |
| 354.4 | A | 82, -16.72 | 10, -1.15 | 7, -0.50 | 1, -0.11 |
| 361.8 | A | 86, -17.95 | 7, -0.93 | 5, -0.40 | 1, -0.09 |
| 365.1 | A | 87, -18.10 | 6, -0.69 | 6, -0.47 | 1, -0.07 |
| 371.8 | A | 89, -19.11 | 7, -0.94 | 2, -0.18 | 1, -0.08 |
| 377.7 | A | 78, -17.31 | 17, -2.21 | 3, -0.24 | 1, -0.12 |
| 382.4 | A | 84, -18.44 | 9, -1.14 | 4, -0.34 | 3, -0.24 |
| 385.9 | A | 74, -16.27 | 15, -1.95 | 10, -0.84 | 1, -0.09 |
| 391.8 | A | 82, -18.54 | 13, -1.82 | 4, -0.32 | 1, -0.08 |
| 394.9 | A | 79, -18.12 | 12, -1.69 | 7, -0.56 | 2, -0.15 |
| 398.0 | A | 75, -17.34 | 23, -2.98 | 1, -0.12 | 1, -0.04 |
| 401.2 | A | 69, -15.78 | 16, -2.10 | 10, -0.93 | 5, -0.40 |
| 402.6 | A | 79, -18.49 | 18, -2.41 | 3, -0.24 | 1, -0.06 |
| 408.9 | A | 74, -17.75 | 21, -2.79 | 4, -0.34 | 1, -0.07 |
| 414.9 | A | 72, -17.43 | 23, -3.02 | 4, -0.39 | 1, -0.06 |
| 419.4 | A | 71, -17.43 | 23, -3.22 | 6, -0.55 | 0, -0.03 |
| 421.5 | A | 73, -18.92 | 23, -3.43 | 2, -0.21 | 1, -0.12 |
| 425.2 | A | 75, -17.15* | 22, -2.99 | 3, -0.31 | 1, -0.05 |
| 426.6 | A | 85, -21.23* | 13, -1.66 | 2, -0.17 | 1, -0.05 |
| 428.3 | A | 76, -18.92 | 19, -2.69 | 3, -0.25 | 3, -0.24 |
| 434.1 | A | 79, -19.75 | 16, -2.30 | 3, -0.32 | 1, -0.11 |
| 439.5 | A | 82, -20.56 | 15, -2.23 | 3, -0.25 | 1, -0.09 |
| 443.6 | A | 77, -19.99 | 19, -2.83 | 2, -0.21 | 2, -0.15 |
| 448.1 | A | 72, -18.76 | 23, -3.34 | 4, -0.39 | 1, -0.08 |
| 451.8 | A | 73, -18.73 | 21, -3.06 | 5, -0.44 | 1, -0.10 |
| 453.7 | A | 67, -17.40 | 30, -4.30 | 2, -0.18 | 2, -0.14 |
| 460.7 | A | 74, -19.69 | 20, -3.15 | 4, -0.45 | 1, -0.11 |
| 465.6 | A | 77, -20.33 | 16, -2.43 | 6, -0.56 | 1, -0.11 |
| 469.0 | A | 70, -18.88 | 28, -4.02 | 1, -0.09 | 1, -0.09 |
| 477.3 | A | 66, -18.01 | 33, -5.09 | 1, -0.09 | 0, -0.03 |
| 482.8 | A | 69, -19.32 | 27, -4.28 | 3, -0.32 | 1, -0.12 |
| 494.5 | A | 67, -19.28 | 27, -4.59 | 4, -0.49 | 1, -0.11 |
| 502.6 | A | 72, -20.69 | 19, -2.91 | 7, -0.74 | 2, -0.18 |
| 523.6 | A | 69, -20.90 | 26, -4.43 | 4, -0.41 | 1, -0.08 |
| 540.8 | A | 65, -20.36 | 31, -5.47 | 3, -0.31 | 1, -0.14 |
| 545.5 | A | 65, -20.61 | 30, -5.47 | 4, -0.43 | 1, -0.11 |
| 550.7 | A | 62, -19.83 | 31, -5.56 | 5, -0.61 | 1, -0.17 |
| 557.1 | A | 62, -20.03 | 34, -6.20 | 2, -0.28 | 1, -0.15 |
| 568.3 | A | 62, -20.20 | 26, -4.67 | 11, -1.34 | 1, -0.12 |
| 597.1 | A | 65, -21.98 | 4, 0.12* | 31, -4.04 | 0, -0.02 |
| 601.7 | A | 57, -19.44 | 31, -6.78* | 12, -1.47 | 1, -0.09 |
| 615.1 | A | 54, -19.33 | 42, -8.35 | 4, -0.49 | 0, -0.03 |
| 630.6 | A | 48, -17.03 | 33, -6.71 | 19, -2.55 | 0, -0.05 |
| 649.4 | A | 51, -19.27 | 43, -9.07 | 6, -0.85 | 0, -0.01 |
| 662.2 | A | 47, -17.86 | 38, -8.17 | 15, -2.14 | 0, -0.01 |
| 665.0 | A | 57, -21.73 | 27, -5.79 | 16, -2.30 | 0, -0.01 |
| 680.8 | A | 51, -19.83 | 32, -7.13 | 17, -2.53 | 0, 0.00 |
| 697.2 | A | 44, -18.22 | 52, -11.76 | 4, -0.55 | 0, -0.02 |
| 727.5 | A | 50, -21.67 | 45, -10.85 | 5, -0.76 | 0, -0.01 |
| 740.0 | A | 40, -17.57 | 53, -13.27 | 7, -1.16 | 0, 0.00 |
| 743.6 | A | 39, -16.73 | 56, -12.92 | 4, -0.65 | 0, -0.01 |
| 750.3 | A | 37, -15.88 | 61, -14.58 | 2, -0.37 | 0, -0.01 |
| 757.4 | A | 27, -12.71 | 72, -17.70 | 0, -0.03 | 0, 0.00 |
| 777.1 | A | 23, -9.31 | 77, -19.03 | 0, -0.03 | 0, 0.00 |
| 787.8 | A | 42, -32.48* | 53, -18.54* | 4, -0.90 | 0, -0.01 |
| 792.1 | A | 39, -10.21* | 57, -15.69* | 4, -0.58 | 0, -0.01 |
| 797.9 | A | 33, -11.74 | 66, -15.96* | 2, -0.28 | 0, -0.01 |
| 800.5 | A | 26, -11.40 | 74, -19.02 | 0, -0.08 | 0, 0.00 |
| 804.3 | A | 36, -12.77 | 61, -7.23* | 3, -0.41 | 0, -0.01 |
| 810.9 | A | 26, -11.27 | 74, -20.23 | 0, -0.06 | 0, 0.00 |
| 816.2 | A | 23, -10.03 | 77, -20.94* | 0, -0.04 | 0, 0.00 |
| 844.1 | A | 89, -42.27 | 0, -0.08 | 11, -2.02 | 0, 0.00 |
| 868.7 | A | 83, -41.07 | 5, -1.30 | 12, -2.19 | 0, -0.07 |
| 889.8 | A | 92, -46.47 | 2, -0.49 | 7, -1.28 | 0, 0.00 |
| 920.2 | A | 65, -34.04 | 34, -9.92 | 0, -0.07 | 0, -0.01 |
| 941.3 | A | 67, -37.03 | 33, -10.04 | 0, -0.06 | 0, 0.00 |
| 942.9 | A | 69, -35.95 | 30, -8.79 | 1, -0.12 | 0, 0.00 |
| 949.5 | A | 74, -38.46 | 25, -7.23 | 2, -0.31 | 0, 0.00 |
| 956.2 | A | 71, -38.24 | 28, -8.23 | 1, -0.23 | 0, -0.01 |
| 967.7 | A | 82, -45.29 | 15, -4.45 | 3, -0.69 | 0, 0.00 |
| 981.1 | A | 78, -43.13 | 20, -5.89 | 2, -0.40 | 0, 0.00 |
| 993.0 | A | 76, -42.40 | 23, -7.04 | 1, -0.30 | 0, 0.00 |
| 999.9 | A | 79, -46.37* | 21, -6.66 | 1, -0.13 | 0, 0.00 |
| 1006.3 | A | 86, -47.23* | 13, -4.15 | 1, -0.21 | 0, -0.01 |
| 1014.4 | A | 76, -43.34 | 24, -7.62 | 0, -0.09 | 0, 0.00 |
| 1017.7 | A | 75, -43.51 | 25, -7.92 | 0, 0.00 | 0, 0.00 |
| 1033.2 | A | 73, -42.93 | 26, -8.47 | 1, -0.14 | 0, -0.02 |
| 1038.5 | A | 80, -47.18 | 19, -6.32 | 1, -0.16 | 0, -0.02 |
| 1041.8 | A | 79, -47.01 | 21, -7.22 | 0, -0.02 | 0, -0.01 |
| 1043.4 | A | 77, -45.30 | 23, -7.20 | 0, -0.02 | 0, -0.01 |
| 1052.6 | A | 76, -45.61 | 24, -7.89 | 0, -0.01 | 0, 0.00 |
| 1056.2 | A | 74, -44.99 | 25, -8.52 | 0, -0.02 | 0, -0.01 |
| 1058.1 | A | 76, -44.95 | 23, -7.59 | 1, -0.18 | 0, -0.01 |
| 1068.2 | A | 75, -44.66* | 24, -7.93 | 1, -0.25 | 0, -0.02 |
| 1070.2 | A | 77, -47.24* | 22, -7.59 | 0, -0.04 | 0, 0.00 |
| 1079.9 | A | 75, -45.75 | 24, -7.88 | 1, -0.32 | 0, -0.02 |
| 1087.4 | A | 79, -48.24 | 20, -6.65 | 1, -0.13 | 0, 0.00 |
| 1091.1 | A | 78, -47.31 | 21, -7.09 | 0, -0.08 | 0, 0.00 |
| 1108.9 | A | 71, -44.38 | 29, -9.76 | 0, -0.09 | 0, 0.00 |
| 1119.4 | A | 84, -52.33 | 16, -5.93* | 0, -0.08 | 0, 0.00 |
| 1123.0 | A | 75, -47.07 | 25, -8.21* | 0, -0.05 | 0, -0.01 |
| 1130.2 | A | 78, -49.16 | 21, -7.37 | 0, -0.08 | 0, -0.01 |
| 1145.5 | A | 78, -50.53 | 22, -7.76 | 0, -0.04 | 0, 0.00 |
| 1156.1 | A | 80, -51.97 | 20, -6.96 | 0, -0.04 | 0, 0.00 |
| 1171.1 | A | 79, -52.41 | 21, -7.51 | 0, -0.03 | 0, 0.00 |
| 1199.0 | A | 73, -49.51 | 26, -9.82 | 0, -0.06 | 0, 0.00 |

For a small change of mass, or a mode that the element dominates, and unless the mode mixes with a near one of its own symmetry, a shift is close to ω[√(1 − s(1 − m/m′)) − 1], where m and m′ are the two masses and s is the element's share of the kinetic energy. That is exact for a diatomic molecule, and for any mode to first order in the change of mass. For the mode at 1171 cm⁻¹ (A) with ¹⁸O that is 1171.1 × [√(1 − 0.793 × 0.1111) − 1] = -52.78 cm⁻¹, against -52.41 from the whole matrix. The shifts are harmonic, and leave out the change of volume and the disorder of a mixture of isotopes.

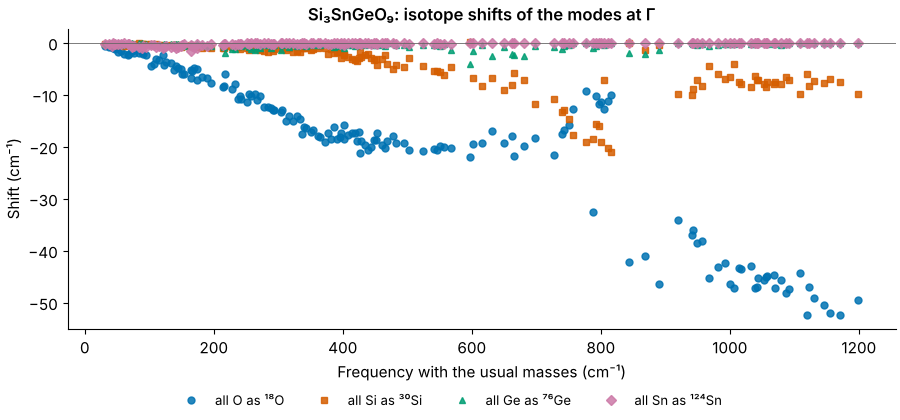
How far each real mode at Γ of ordering F1-28 (P1) moves when all atoms of one element are given another isotope's mass.

## Ordering F1-1 (P-1)

It stands for 17% of the polymorph at 300 K. Its modes are its own, so what follows isn't averaged with other orderings.

The modes are from r²SCAN+rVV10, in our DFT code.

Changing an isotope changes the masses and leaves the force constants alone, so the shifts show which atoms each line belongs to. The dynamical matrix was built again from the force constants that were calculated for the vibrations at Γ, with each of the elements below in turn given another mass, and modes were paired by the overlap of their eigenvectors. A star marks a pair whose squared overlap is under 0.7, where the new mass mixes neighbouring modes and the shift means little. The masses are physical constants.

| Element | Usual mass (amu) | Substituted mass (amu) |
| --- | --- | --- |
| O | 15.999 | 17.999 |
| Si | 28.085 | 29.974 |
| Ge | 72.630 | 75.921 |
| Sn | 118.710 | 123.905 |

| cm⁻¹ | Symmetry | O's share (%), and shift with ¹⁸O (cm⁻¹) | Si's share (%), and shift with ³⁰Si (cm⁻¹) | Ge's share (%), and shift with ⁷⁶Ge (cm⁻¹) | Sn's share (%), and shift with ¹²⁴Sn (cm⁻¹) |
| --- | --- | --- | --- | --- | --- |
| 31.3 | Ag | 35, -0.67 | 13, -0.14 | 22, -0.16 | 29, -0.20 |
| 36.7 | Au | 37, -0.82 | 22, -0.27 | 20, -0.16 | 21, -0.17 |
| 43.2 | Ag | 27, -0.73 | 10, -0.14 | 11, -0.11 | 52, -0.49 |
| 44.5 | Au | 44, -1.18 | 25, -0.37 | 19, -0.19 | 12, -0.12 |
| 46.3 | Ag | 40, -1.10 | 17, -0.26 | 17, -0.18 | 26, -0.26 |
| 56.8 | Ag | 46, -1.61 | 23, -0.44 | 8, -0.11 | 23, -0.29 |
| 59.9 | Ag | 51, -1.80 | 19, -0.37 | 23, -0.31 | 7, -0.09 |
| 61.6 | Au | 63, -2.32 | 28, -0.58 | 5, -0.07 | 3, -0.04 |
| 66.8 | Au | 71, -2.81 | 18, -0.40 | 5, -0.07 | 6, -0.09 |
| 70.5 | Ag | 46, -1.98 | 20, -0.48 | 12, -0.19 | 22, -0.35 |
| 72.9 | Au | 29, -1.28 | 10, -0.23 | 11, -0.18 | 50, -0.79 |
| 73.8 | Ag | 38, -1.66 | 22, -0.53 | 3, -0.04 | 38, -0.59 |
| 76.6 | Au | 33, -1.59 | 16, -0.41 | 9, -0.15 | 42, -0.71 |
| 84.9 | Au | 43, -2.09 | 5, -0.15 | 4, -0.08 | 47, -0.82 |
| 88.5 | Ag | 42, -2.25 | 8, -0.25 | 7, -0.15 | 42, -0.82 |
| 90.9 | Ag | 26, -1.48 | 9, -0.28 | 12, -0.23 | 53, -1.04 |
| 94.6 | Ag | 42, -2.31 | 10, -0.31 | 10, -0.20 | 39, -0.76 |
| 104.0 | Au | 72, -4.48 | 4, -0.12 | 9, -0.21 | 15, -0.36 |
| 107.2 | Ag | 65, -4.12 | 10, -0.36 | 12, -0.30 | 13, -0.28 |
| 110.4 | Au | 63, -3.98 | 8, -0.28 | 6, -0.14 | 24, -0.57 |
| 116.7 | Au | 31, -2.10 | 13, -0.51 | 14, -0.36 | 42, -1.02 |
| 121.4 | Ag | 73, -5.25 | 16, -0.67 | 4, -0.12 | 6, -0.17 |
| 125.4 | Au | 33, -2.46 | 12, -0.50 | 10, -0.29 | 45, -1.19 |
| 126.5 | Ag | 55, -3.99 | 14, -0.60 | 7, -0.20 | 24, -0.65 |
| 135.1 | Ag | 68, -5.37 | 8, -0.34 | 15, -0.46 | 10, -0.31 |
| 136.8 | Ag | 50, -4.13 | 15, -0.67 | 3, -0.11 | 32, -0.92 |
| 139.3 | Au | 63, -5.27 | 9, -0.42 | 10, -0.33 | 18, -0.57 |
| 144.8 | Au | 54, -4.79 | 9, -0.45 | 3, -0.09 | 34, -1.07 |
| 145.0 | Ag | 53, -4.75 | 14, -0.66 | 19, -0.59 | 15, -0.44 |
| 147.9 | Au | 65, -5.54 | 6, -0.28 | 6, -0.19 | 24, -0.74 |
| 153.4 | Ag | 64, -5.63 | 17, -0.87 | 9, -0.30 | 10, -0.32 |
| 162.6 | Ag | 49, -5.34 | 7, -0.35 | 9, -0.32 | 35, -1.35 |
| 167.3 | Au | 62, -6.17 | 16, -0.91 | 10, -0.36 | 12, -0.42 |
| 168.8 | Ag | 58, -5.57 | 12, -0.69 | 5, -0.20 | 25, -0.82 |
| 170.2 | Au | 53, -5.43 | 9, -0.52 | 4, -0.17 | 34, -1.20 |
| 173.8 | Ag | 65, -5.83 | 11, -0.61 | 10, -0.38 | 14, -0.44 |
| 175.0 | Au | 75, -6.97 | 13, -0.77 | 2, -0.07 | 10, -0.32 |
| 182.9 | Ag | 69, -7.31 | 17, -1.05 | 8, -0.32 | 5, -0.19 |
| 192.3 | Au | 66, -7.33 | 14, -0.91 | 13, -0.56 | 7, -0.27 |
| 198.2 | Ag | 64, -7.38 | 22, -1.41 | 3, -0.14 | 11, -0.46 |
| 213.0 | Ag | 60, -7.68 | 12, -0.86 | 20, -0.97 | 8, -0.35 |
| 214.2 | Au | 40, -5.55 | 6, -0.43 | 46, -2.22 | 8, -0.37 |
| 218.7 | Ag | 53, -6.77 | 9, -0.63 | 35, -1.67 | 3, -0.16 |
| 221.4 | Au | 76, -9.46 | 15, -1.12 | 4, -0.23 | 5, -0.24 |
| 227.7 | Ag | 65, -8.66 | 6, -0.45 | 25, -1.28 | 4, -0.19 |
| 231.3 | Au | 51, -7.07 | 6, -0.50 | 35, -1.79 | 8, -0.37 |
| 239.4 | Au | 84, -11.42 | 12, -0.92 | 2, -0.10 | 3, -0.16 |
| 244.2 | Ag | 62, -9.50 | 15, -1.28 | 17, -1.14 | 6, -0.31 |
| 244.3 | Au | 78, -11.05 | 7, -0.59 | 12, -0.64 | 3, -0.14 |
| 247.1 | Ag | 64, -8.62 | 11, -0.84 | 18, -0.78 | 7, -0.34 |
| 259.6 | Au | 69, -10.75 | 5, -0.48 | 26, -1.59 | 0, -0.01 |
| 263.4 | Au | 74, -11.01 | 8, -0.64 | 18, -0.97 | 0, -0.01 |
| 270.4 | Au | 66, -10.66 | 7, -0.66 | 26, -1.53 | 1, -0.06 |
| 273.8 | Ag | 74, -11.73 | 11, -1.01 | 13, -0.80 | 1, -0.08 |
| 279.7 | Au | 76, -12.42 | 20, -1.82 | 2, -0.13 | 2, -0.14 |
| 281.1 | Ag | 76, -12.54 | 20, -1.94 | 1, -0.08 | 2, -0.14 |
| 291.4 | Ag | 69, -12.04 | 25, -2.49 | 2, -0.21 | 3, -0.20 |
| 293.4 | Ag | 79, -13.36 | 6, -0.59 | 14, -0.88 | 1, -0.07 |
| 295.6 | Au | 73, -12.73 | 22, -2.19 | 2, -0.11 | 3, -0.21 |
| 301.9 | Ag | 78, -13.76 | 15, -1.51 | 6, -0.56 | 2, -0.10 |
| 306.7 | Ag | 60, -10.12 | 8, -0.82 | 30, -1.78 | 2, -0.10 |
| 307.0 | Au | 75, -13.05 | 7, -0.68 | 15, -1.02 | 3, -0.19 |
| 315.7 | Au | 81, -14.88 | 17, -1.79 | 1, -0.16* | 1, -0.05 |
| 316.8 | Au | 71, -12.93 | 9, -0.94 | 17, -1.11* | 3, -0.20 |
| 329.3 | Ag | 78, -14.99 | 20, -2.15 | 1, -0.06 | 2, -0.12 |
| 330.0 | Au | 84, -15.97 | 14, -1.51 | 1, -0.04 | 2, -0.12 |
| 332.8 | Ag | 87, -16.89 | 5, -0.52 | 6, -0.40 | 2, -0.17 |
| 339.1 | Au | 83, -16.19 | 15, -1.73 | 1, -0.07 | 1, -0.08 |
| 339.4 | Ag | 69, -13.54 | 11, -1.17 | 19, -1.41 | 1, -0.10 |
| 345.5 | Au | 82, -16.27 | 6, -0.68 | 11, -0.81 | 2, -0.11 |
| 361.4 | Ag | 85, -17.75 | 13, -1.55 | 1, -0.12 | 1, -0.07 |
| 364.7 | Ag | 85, -17.79 | 11, -1.30 | 3, -0.22 | 1, -0.10 |
| 364.8 | Au | 89, -18.79 | 8, -1.06 | 0, -0.02 | 2, -0.17 |
| 373.4 | Au | 79, -16.83 | 6, -0.79 | 13, -1.08 | 1, -0.08 |
| 377.8 | Ag | 83, -17.80* | 15, -1.84 | 0, -0.03 | 1, -0.10 |
| 379.6 | Ag | 90, -19.98* | 9, -1.19 | 1, -0.05 | 0, -0.03 |
| 386.0 | Au | 76, -17.06 | 12, -1.51 | 11, -0.90 | 2, -0.13 |
| 386.0 | Ag | 73, -16.02 | 16, -2.02 | 10, -0.86 | 1, -0.08 |
| 391.6 | Au | 82, -18.50 | 17, -2.20 | 0, -0.03 | 1, -0.08 |
| 394.1 | Ag | 80, -18.20 | 18, -2.37 | 0, -0.02 | 2, -0.14 |
| 399.3 | Au | 78, -17.88 | 21, -2.61 | 1, -0.05 | 0, -0.04 |
| 402.4 | Ag | 81, -18.34 | 18, -2.20 | 1, -0.07 | 0, -0.04 |
| 412.1 | Au | 83, -19.89 | 16, -2.26 | 0, -0.05 | 1, -0.05 |
| 414.6 | Au | 70, -17.09 | 27, -3.68 | 2, -0.22 | 0, -0.02 |
| 420.1 | Ag | 72, -17.76 | 23, -3.12 | 5, -0.47 | 0, 0.00 |
| 424.8 | Ag | 89, -21.91 | 11, -1.68 | 0, -0.01 | 0, -0.02 |
| 426.8 | Au | 76, -18.98 | 18, -2.54 | 3, -0.28 | 3, -0.24 |
| 427.6 | Ag | 77, -19.10 | 17, -2.34 | 3, -0.31 | 3, -0.26 |
| 437.5 | Au | 84, -21.36 | 15, -2.16 | 0, -0.02 | 1, -0.06 |
| 441.4 | Ag | 74, -19.44* | 25, -3.72 | 1, -0.07 | 1, -0.08 |
| 442.5 | Ag | 77, -19.43* | 18, -2.58 | 2, -0.20 | 2, -0.20 |
| 448.7 | Au | 69, -17.66 | 25, -3.64 | 5, -0.47 | 2, -0.15 |
| 455.1 | Au | 65, -16.98 | 33, -4.78 | 1, -0.06 | 2, -0.17 |
| 459.2 | Ag | 80, -21.03 | 16, -2.43 | 4, -0.42 | 0, -0.03 |
| 462.8 | Ag | 72, -19.25 | 26, -3.87 | 0, -0.03 | 1, -0.13 |
| 466.8 | Au | 79, -21.20 | 11, -1.50* | 9, -0.92 | 1, -0.10 |
| 467.9 | Ag | 73, -19.41 | 24, -3.43 | 1, -0.10 | 2, -0.16 |
| 468.6 | Au | 72, -19.29 | 26, -4.20* | 2, -0.13 | 1, -0.08 |
| 479.3 | Au | 66, -18.29 | 33, -5.15 | 0, -0.01 | 0, -0.03 |
| 491.2 | Au | 79, -22.23 | 12, -2.14 | 9, -0.94 | 1, -0.11 |
| 493.9 | Ag | 69, -19.58 | 28, -4.51 | 3, -0.34 | 1, -0.11 |
| 502.2 | Au | 65, -18.54 | 32, -4.93 | 2, -0.18 | 1, -0.13 |
| 507.4 | Ag | 72, -20.98 | 16, -2.69 | 10, -1.10 | 2, -0.22 |
| 547.1 | Au | 62, -19.83 | 34, -6.14 | 2, -0.29 | 1, -0.17 |
| 550.1 | Au | 63, -19.95 | 31, -5.44 | 4, -0.52 | 2, -0.18 |
| 552.8 | Ag | 62, -20.01 | 36, -6.54 | 0, -0.04 | 2, -0.22 |
| 562.6 | Ag | 64, -20.77 | 24, -4.19 | 11, -1.28 | 1, -0.17 |
| 571.1 | Au | 60, -19.83 | 36, -6.80 | 3, -0.42 | 1, -0.08 |
| 594.8 | Au | 65, -21.99 | 6, -1.42 | 28, -3.62 | 0, -0.02 |
| 598.3 | Ag | 65, -21.85 | 3, -0.70 | 32, -4.12 | 0, -0.01 |
| 603.8 | Au | 59, -20.17 | 29, -5.27 | 11, -1.40 | 1, -0.10 |
| 631.0 | Ag | 52, -19.26 | 46, -9.48 | 2, -0.51 | 0, -0.03 |
| 634.4 | Ag | 50, -17.97 | 33, -6.55 | 17, -2.02 | 0, -0.05 |
| 663.7 | Au | 44, -16.92 | 39, -8.31 | 17, -2.42 | 0, -0.01 |
| 664.9 | Ag | 51, -19.48 | 35, -7.55 | 14, -1.97 | 0, -0.01 |
| 676.0 | Au | 46, -18.32 | 54, -11.69 | 0, -0.01 | 0, -0.03 |
| 727.1 | Ag | 38, -16.34 | 62, -14.68 | 0, -0.01 | 0, -0.02 |
| 733.3 | Ag | 56, -23.95 | 40, -9.53 | 4, -0.69 | 0, 0.00 |
| 743.9 | Au | 43, -18.70 | 48, -11.73 | 9, -1.44 | 0, -0.01 |
| 758.8 | Ag | 23, -10.57 | 77, -18.86 | 0, 0.00 | 0, 0.00 |
| 771.4 | Au | 30, -5.93* | 68, -18.55 | 2, -0.39 | 0, 0.00 |
| 779.3 | Ag | 22, -8.97 | 77, -19.23 | 0, -0.02 | 0, 0.00 |
| 780.4 | Au | 59, -36.77* | 34, -13.39* | 7, -1.22 | 0, -0.01 |
| 790.7 | Au | 29, -9.59 | 70, -13.33* | 2, -0.26 | 0, 0.00 |
| 795.7 | Ag | 54, -33.87* | 40, -14.96 | 6, -1.18 | 0, -0.01 |
| 800.3 | Au | 25, -11.14 | 75, -18.44 | 0, -0.06 | 0, 0.00 |
| 802.4 | Ag | 35, -13.93 | 64, -16.91 | 1, -0.19 | 0, 0.00 |
| 807.0 | Au | 29, -11.76 | 70, -15.87 | 1, -0.17 | 0, -0.01 |
| 807.9 | Ag | 49, -15.87* | 45, -5.65* | 5, -0.84 | 0, -0.01 |
| 814.1 | Ag | 25, -10.88 | 75, -19.50 | 0, 0.00 | 0, 0.00 |
| 825.7 | Au | 20, -9.14 | 80, -20.81 | 0, -0.02 | 0, 0.00 |
| 838.1 | Ag | 88, -41.03 | 1, -0.13 | 11, -2.03 | 0, 0.00 |
| 839.8 | Au | 89, -42.06 | 0, -0.09 | 11, -1.98 | 0, 0.00 |
| 884.9 | Ag | 91, -46.17 | 2, -0.45 | 7, -1.32 | 0, 0.00 |
| 888.9 | Au | 92, -46.64 | 2, -0.46 | 6, -1.21 | 0, -0.01 |
| 930.7 | Au | 66, -34.42 | 34, -9.91 | 0, -0.07 | 0, 0.00 |
| 944.6 | Ag | 63, -33.04 | 37, -11.02 | 0, -0.01 | 0, 0.00 |
| 964.1 | Ag | 82, -45.43 | 14, -4.30 | 4, -0.74 | 0, 0.00 |
| 989.5 | Au | 84, -49.11 | 14, -4.76 | 2, -0.33 | 0, -0.01 |
| 1000.7 | Au | 82, -45.50 | 17, -5.22 | 1, -0.12 | 0, -0.01 |
| 1003.3 | Ag | 78, -44.70 | 21, -6.81 | 0, -0.10 | 0, 0.00 |
| 1016.7 | Au | 76, -43.70 | 24, -7.87 | 0, 0.00 | 0, 0.00 |
| 1017.5 | Ag | 75, -43.12 | 25, -8.03 | 0, 0.00 | 0, 0.00 |
| 1024.9 | Ag | 78, -45.36 | 21, -6.71 | 1, -0.11 | 0, -0.01 |
| 1027.2 | Au | 73, -42.26 | 27, -8.63 | 1, -0.16 | 0, -0.01 |
| 1038.6 | Au | 80, -47.27 | 20, -6.65 | 0, -0.10 | 0, -0.01 |
| 1040.2 | Ag | 77, -45.65 | 22, -7.38 | 0, -0.01 | 0, -0.02 |
| 1046.1 | Au | 75, -44.70 | 23, -7.69 | 1, -0.27 | 0, 0.00 |
| 1048.7 | Ag | 76, -45.44 | 24, -7.84 | 0, 0.00 | 0, -0.01 |
| 1051.8 | Au | 77, -46.03 | 22, -7.31 | 0, -0.11 | 0, -0.01 |
| 1057.0 | Ag | 73, -43.65 | 27, -8.89 | 0, -0.01 | 0, -0.01 |
| 1061.7 | Au | 75, -45.05 | 25, -8.39 | 0, -0.06 | 0, -0.01 |
| 1069.3 | Ag | 79, -47.68 | 19, -6.37 | 1, -0.30 | 0, 0.00 |
| 1073.8 | Ag | 77, -46.78 | 23, -7.89 | 0, -0.01 | 0, 0.00 |
| 1074.5 | Ag | 75, -45.65 | 24, -8.28 | 0, -0.08 | 0, -0.03 |
| 1075.6 | Au | 75, -46.05 | 23, -7.83 | 1, -0.25 | 0, -0.03 |
| 1091.5 | Au | 78, -46.70 | 22, -7.05 | 0, -0.11 | 0, 0.00 |
| 1104.7 | Ag | 72, -43.59 | 28, -9.31 | 1, -0.14 | 0, -0.01 |
| 1113.8 | Au | 78, -48.13 | 22, -7.47 | 0, -0.05 | 0, 0.00 |
| 1130.0 | Au | 84, -53.37 | 16, -5.36 | 0, -0.03 | 0, 0.00 |
| 1130.5 | Ag | 75, -47.24 | 25, -8.88 | 0, -0.01 | 0, -0.01 |
| 1160.0 | Ag | 79, -50.88 | 21, -7.59 | 0, 0.00 | 0, 0.00 |
| 1160.1 | Au | 77, -50.17 | 23, -8.50 | 0, -0.01 | 0, 0.00 |
| 1177.5 | Ag | 80, -53.24 | 20, -7.22 | 0, 0.00 | 0, 0.00 |
| 1196.0 | Au | 73, -49.02 | 27, -10.06 | 0, -0.07 | 0, 0.00 |

For a small change of mass, or a mode that the element dominates, and unless the mode mixes with a near one of its own symmetry, a shift is close to ω[√(1 − s(1 − m/m′)) − 1], where m and m′ are the two masses and s is the element's share of the kinetic energy. That is exact for a diatomic molecule, and for any mode to first order in the change of mass. For the mode at 1130 cm⁻¹ (Au) with ¹⁸O that is 1130.0 × [√(1 − 0.843 × 0.1111) − 1] = -54.21 cm⁻¹, against -53.37 from the whole matrix. The shifts are harmonic, and leave out the change of volume and the disorder of a mixture of isotopes.

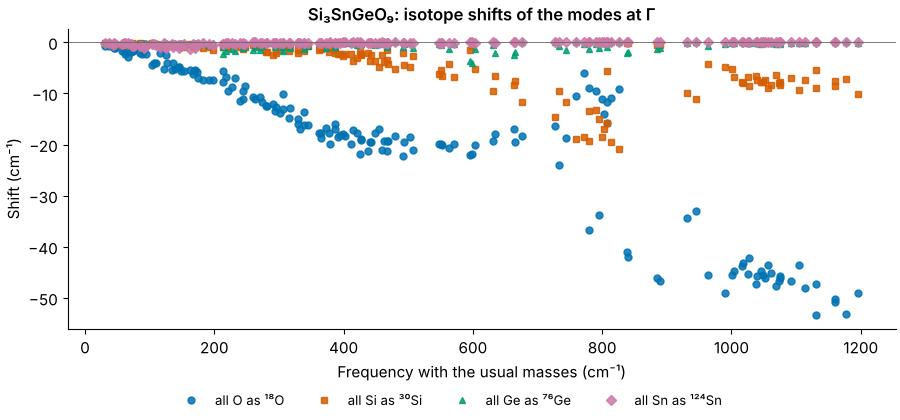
How far each real mode at Γ of ordering F1-1 (P-1) moves when all atoms of one element are given another isotope's mass.

## Ordering F1-127 (P1)

It stands for 13% of the polymorph at 300 K. Its modes are its own, so what follows isn't averaged with other orderings.

The modes are from r²SCAN+rVV10, in our DFT code.

Changing an isotope changes the masses and leaves the force constants alone, so the shifts show which atoms each line belongs to. The dynamical matrix was built again from the force constants that were calculated for the vibrations at Γ, with each of the elements below in turn given another mass, and modes were paired by the overlap of their eigenvectors. A star marks a pair whose squared overlap is under 0.7, where the new mass mixes neighbouring modes and the shift means little. The masses are physical constants.

| Element | Usual mass (amu) | Substituted mass (amu) |
| --- | --- | --- |
| O | 15.999 | 17.999 |
| Si | 28.085 | 29.974 |
| Ge | 72.630 | 75.921 |
| Sn | 118.710 | 123.905 |

| cm⁻¹ | Symmetry | O's share (%), and shift with ¹⁸O (cm⁻¹) | Si's share (%), and shift with ³⁰Si (cm⁻¹) | Ge's share (%), and shift with ⁷⁶Ge (cm⁻¹) | Sn's share (%), and shift with ¹²⁴Sn (cm⁻¹) |
| --- | --- | --- | --- | --- | --- |
| 31.2 | A | 36, -0.69 | 15, -0.16 | 19, -0.13 | 30, -0.20 |
| 38.0 | A | 36, -0.84 | 21, -0.26 | 22, -0.19 | 21, -0.17 |
| 42.4 | A | 32, -0.85 | 14, -0.21 | 13, -0.13 | 41, -0.39 |
| 44.5 | A | 38, -0.98 | 16, -0.23 | 20, -0.20 | 27, -0.24 |
| 47.4 | A | 43, -1.25 | 20, -0.31 | 16, -0.17 | 21, -0.22 |
| 52.6 | A | 46, -1.47 | 16, -0.28 | 24, -0.29 | 13, -0.16 |
| 55.4 | A | 54, -1.78 | 25, -0.45 | 11, -0.13 | 11, -0.13 |
| 59.8 | A | 57, -2.01 | 19, -0.38 | 18, -0.25 | 6, -0.08 |
| 65.1 | A | 58, -2.32 | 17, -0.36 | 13, -0.19 | 12, -0.18 |
| 68.7 | A | 55, -2.23 | 22, -0.51 | 6, -0.09 | 17, -0.25 |
| 71.4 | A | 35, -1.47 | 12, -0.29 | 8, -0.13 | 44, -0.67 |
| 74.6 | A | 33, -1.54 | 16, -0.39 | 8, -0.13 | 43, -0.69 |
| 76.3 | A | 36, -1.77 | 16, -0.40 | 14, -0.24 | 34, -0.59 |
| 84.4 | A | 43, -2.07 | 4, -0.12 | 4, -0.08 | 48, -0.84 |
| 88.9 | A | 26, -1.46 | 9, -0.27 | 10, -0.21 | 55, -1.07 |
| 91.3 | A | 47, -2.59 | 10, -0.31 | 7, -0.14 | 36, -0.72 |
| 93.5 | A | 44, -2.31 | 8, -0.24 | 11, -0.22 | 38, -0.72 |
| 101.7 | A | 65, -3.88 | 5, -0.15 | 10, -0.24 | 20, -0.44 |
| 107.5 | A | 58, -3.81 | 10, -0.34 | 10, -0.26 | 22, -0.52 |
| 111.0 | A | 58, -3.69 | 7, -0.26 | 7, -0.17 | 28, -0.65 |
| 117.3 | A | 34, -2.53 | 11, -0.44 | 19, -0.50 | 36, -0.92 |
| 121.8 | A | 50, -2.70* | 13, -0.53 | 11, -0.30 | 26, -0.71 |
| 123.2 | A | 69, -5.64* | 16, -0.67 | 5, -0.13 | 10, -0.23 |
| 124.5 | A | 36, -2.68 | 12, -0.48 | 12, -0.33 | 40, -1.04 |
| 133.4 | A | 49, -4.10 | 9, -0.40 | 10, -0.30 | 32, -0.92 |
| 136.8 | A | 55, -4.36 | 11, -0.51 | 10, -0.32 | 24, -0.70 |
| 141.3 | A | 54, -4.61 | 12, -0.57 | 13, -0.40 | 21, -0.65 |
| 145.4 | A | 63, -5.34 | 7, -0.34 | 8, -0.24 | 23, -0.69 |
| 148.5 | A | 65, -5.81 | 8, -0.38 | 5, -0.17 | 22, -0.75 |
| 151.7 | A | 52, -4.72 | 12, -0.64 | 14, -0.45 | 22, -0.70 |
| 158.2 | A | 62, -6.18 | 17, -0.91 | 11, -0.42 | 10, -0.37 |
| 160.9 | A | 70, -6.32 | 8, -0.45 | 13, -0.45 | 8, -0.26 |
| 164.4 | A | 60, -6.40 | 11, -0.63 | 8, -0.32 | 21, -0.86 |
| 167.8 | A | 50, -4.32 | 8, -0.43 | 11, -0.47 | 31, -0.95 |
| 168.3 | A | 67, -6.56 | 10, -0.57 | 7, -0.20 | 16, -0.55 |
| 170.9 | A | 69, -6.61 | 11, -0.65 | 11, -0.42 | 8, -0.33 |
| 173.8 | A | 42, -3.75 | 8, -0.48 | 4, -0.14 | 46, -1.56 |
| 182.6 | A | 69, -7.29 | 16, -0.94 | 11, -0.46 | 4, -0.14 |
| 192.5 | A | 64, -7.12 | 15, -0.97 | 10, -0.45 | 10, -0.40 |
| 199.4 | A | 62, -7.22 | 15, -1.01 | 13, -0.57 | 11, -0.44 |
| 206.9 | A | 57, -6.96 | 10, -0.66 | 29, -1.31 | 5, -0.20 |
| 216.9 | A | 64, -8.08 | 12, -0.90 | 17, -0.83 | 7, -0.31 |
| 225.3 | A | 75, -10.04 | 12, -0.91 | 11, -0.56 | 3, -0.12 |
| 227.3 | A | 71, -9.34 | 13, -1.03 | 13, -0.66 | 2, -0.10 |
| 230.8 | A | 82, -11.20 | 11, -0.86 | 4, -0.25 | 2, -0.12 |
| 233.8 | A | 80, -10.52 | 9, -0.73 | 9, -0.45 | 1, -0.06 |
| 238.2 | A | 64, -8.98 | 11, -0.87 | 20, -1.03 | 6, -0.29 |
| 242.9 | A | 69, -9.72 | 11, -0.91 | 16, -0.88 | 3, -0.17 |
| 249.3 | A | 59, -8.59 | 10, -0.87 | 25, -1.38 | 6, -0.29 |
| 255.7 | A | 59, -9.42 | 17, -1.45 | 18, -1.00 | 7, -0.36 |
| 260.0 | A | 73, -10.81 | 12, -1.16 | 13, -0.75 | 2, -0.08 |
| 263.6 | A | 63, -9.91 | 21, -1.76 | 13, -0.73 | 4, -0.21 |
| 266.0 | A | 73, -10.58 | 17, -1.46 | 7, -0.42 | 3, -0.17 |
| 270.4 | A | 65, -10.30 | 15, -1.29 | 16, -0.95 | 4, -0.22 |
| 281.6 | A | 73, -11.69 | 13, -1.27 | 13, -0.80 | 1, -0.07 |
| 284.6 | A | 76, -12.67 | 17, -1.65 | 5, -0.32 | 2, -0.12 |
| 291.8 | A | 76, -13.05 | 17, -1.69 | 4, -0.27 | 3, -0.19 |
| 293.8 | A | 78, -13.34 | 11, -1.09 | 10, -0.60 | 1, -0.09 |
| 297.4 | A | 79, -13.60 | 13, -1.32 | 6, -0.36 | 2, -0.11 |
| 308.7 | A | 80, -14.39 | 18, -1.84 | 1, -0.09 | 1, -0.06 |
| 310.6 | A | 81, -14.51 | 9, -0.98 | 10, -0.67 | 0, -0.02 |
| 314.1 | A | 81, -14.79 | 9, -0.96 | 10, -0.67 | 0, -0.03 |
| 319.9 | A | 84, -15.53 | 14, -1.47 | 1, -0.07 | 1, -0.06 |
| 326.5 | A | 79, -15.07 | 15, -1.62 | 4, -0.26 | 3, -0.20 |
| 330.9 | A | 82, -15.68 | 16, -1.81 | 1, -0.05 | 1, -0.07 |
| 334.5 | A | 85, -16.40 | 5, -0.58 | 9, -0.67 | 0, -0.03 |
| 336.0 | A | 80, -15.53 | 7, -0.78 | 11, -0.80 | 1, -0.08 |
| 342.9 | A | 81, -16.19 | 10, -1.20 | 5, -0.40 | 3, -0.20 |
| 346.9 | A | 77, -15.15 | 9, -1.09 | 10, -0.75 | 3, -0.23 |
| 355.4 | A | 88, -18.06 | 10, -1.26 | 1, -0.07 | 1, -0.04 |
| 360.1 | A | 83, -17.29 | 10, -1.22 | 6, -0.50 | 0, -0.02 |
| 365.6 | A | 90, -18.92 | 8, -1.00 | 1, -0.12 | 1, -0.05 |
| 367.9 | A | 72, -15.49 | 15, -1.87 | 12, -0.98 | 1, -0.05 |
| 369.3 | A | 83, -17.85 | 9, -1.17 | 6, -0.44 | 2, -0.14 |
| 372.0 | A | 80, -17.25 | 12, -1.52 | 6, -0.48 | 2, -0.13 |
| 378.7 | A | 82, -18.05 | 11, -1.43 | 6, -0.53 | 1, -0.09 |
| 380.8 | A | 78, -16.64 | 13, -1.62 | 7, -0.52 | 2, -0.12 |
| 384.3 | A | 80, -17.74 | 17, -2.16 | 2, -0.14 | 1, -0.06 |
| 390.9 | A | 77, -17.41 | 16, -2.05 | 6, -0.49 | 2, -0.13 |
| 395.3 | A | 76, -17.59 | 14, -1.93 | 8, -0.69 | 2, -0.13 |
| 404.2 | A | 73, -17.75 | 19, -2.50 | 7, -0.69 | 2, -0.18 |
| 407.3 | A | 75, -17.39 | 15, -2.05 | 8, -0.67 | 2, -0.17 |
| 411.6 | A | 74, -17.86 | 21, -2.97 | 4, -0.38 | 1, -0.06 |
| 416.4 | A | 73, -17.57* | 16, -2.20 | 9, -0.81 | 2, -0.21 |
| 418.0 | A | 77, -18.77* | 18, -2.58 | 4, -0.35 | 1, -0.10 |
| 422.7 | A | 70, -17.39* | 20, -2.40* | 9, -0.91 | 1, -0.06 |
| 423.1 | A | 72, -18.14* | 24, -3.77* | 2, -0.15 | 2, -0.16 |
| 426.9 | A | 73, -18.67 | 24, -3.47 | 2, -0.21 | 0, -0.04 |
| 429.4 | A | 77, -18.84 | 18, -2.55 | 3, -0.24 | 2, -0.14 |
| 431.5 | A | 75, -18.40 | 23, -3.10 | 2, -0.17 | 1, -0.07 |
| 435.7 | A | 77, -19.51 | 18, -2.56 | 3, -0.24 | 2, -0.22 |
| 438.0 | A | 78, -19.30 | 17, -2.36 | 4, -0.41 | 1, -0.07 |
| 442.0 | A | 78, -18.79* | 20, -2.92 | 2, -0.15 | 1, -0.08 |
| 443.3 | A | 83, -21.87* | 10, -1.42 | 3, -0.33 | 3, -0.25 |
| 454.6 | A | 70, -18.38 | 23, -3.46 | 5, -0.51 | 1, -0.12 |
| 457.9 | A | 67, -17.76 | 29, -4.25 | 3, -0.33 | 1, -0.09 |
| 467.9 | A | 71, -19.07 | 28, -4.20 | 0, -0.03 | 1, -0.11 |
| 473.2 | A | 67, -17.91 | 30, -4.67 | 2, -0.22 | 0, -0.05 |
| 475.1 | A | 77, -20.80 | 15, -2.27 | 7, -0.71 | 1, -0.05 |
| 482.6 | A | 68, -18.73 | 27, -4.14 | 4, -0.37 | 1, -0.13 |
| 495.9 | A | 68, -19.53 | 29, -4.81 | 1, -0.16 | 1, -0.14 |
| 497.4 | A | 67, -19.41 | 30, -4.79 | 2, -0.21 | 1, -0.12 |
| 512.7 | A | 77, -22.49 | 7, -1.15 | 16, -1.73 | 0, -0.03 |
| 540.0 | A | 65, -20.36 | 31, -5.52 | 2, -0.27 | 1, -0.12 |
| 542.6 | A | 65, -20.31 | 31, -5.39 | 3, -0.40 | 1, -0.16 |
| 552.7 | A | 61, -19.67 | 36, -6.59 | 1, -0.12 | 2, -0.18 |
| 557.7 | A | 60, -19.46 | 34, -6.12 | 4, -0.49 | 1, -0.17 |
| 583.1 | A | 59, -19.84 | 32, -5.94 | 8, -1.04 | 1, -0.13 |
| 589.4 | A | 57, -19.34 | 32, -6.12 | 10, -1.22 | 1, -0.10 |
| 626.8 | A | 57, -20.41 | 37, -7.53 | 6, -0.85 | 0, -0.01 |
| 647.7 | A | 49, -18.70* | 45, -9.62 | 6, -1.21* | 0, -0.02 |
| 649.3 | A | 53, -19.59* | 32, -6.64 | 16, -1.84* | 0, -0.01 |
| 655.7 | A | 49, -18.61 | 39, -8.21 | 11, -1.56 | 0, -0.01 |
| 670.2 | A | 47, -18.08 | 39, -8.82 | 14, -2.04 | 0, -0.02 |
| 672.5 | A | 49, -18.88 | 37, -7.84 | 14, -1.98 | 0, -0.01 |
| 680.3 | A | 50, -19.60 | 35, -7.76 | 15, -2.17 | 0, -0.01 |
| 685.8 | A | 49, -19.28 | 34, -7.56 | 16, -2.39 | 0, -0.01 |
| 688.0 | A | 54, -21.18 | 30, -6.70 | 16, -2.34 | 0, 0.00 |
| 697.8 | A | 54, -21.49 | 29, -6.68 | 17, -2.53 | 0, -0.01 |
| 733.9 | A | 39, -17.51 | 58, -14.06 | 2, -0.33 | 0, -0.01 |
| 750.6 | A | 34, -15.24 | 64, -15.47 | 2, -0.29 | 0, -0.01 |
| 752.2 | A | 35, -15.77 | 63, -15.32 | 2, -0.29 | 0, -0.01 |
| 775.1 | A | 27, -8.69 | 72, -18.23 | 1, -0.22 | 0, 0.00 |
| 778.0 | A | 33, -14.63 | 65, -16.23 | 2, -0.36 | 0, 0.00 |
| 785.4 | A | 32, -8.65* | 65, -18.33 | 2, -0.46 | 0, 0.00 |
| 790.7 | A | 67, -40.22* | 24, -2.23* | 9, -1.40 | 0, -0.01 |
| 799.0 | A | 27, -11.36 | 72, -19.75 | 1, -0.20 | 0, -0.01 |
| 802.2 | A | 28, -11.80 | 71, -19.74* | 1, -0.15 | 0, -0.01 |
| 803.8 | A | 25, -10.92 | 74, -19.15 | 0, -0.08 | 0, 0.00 |
| 809.9 | A | 26, -11.28 | 73, -16.78* | 0, -0.06 | 0, 0.00 |
| 883.9 | A | 84, -42.24 | 6, -1.92 | 10, -1.96 | 0, -0.08 |
| 925.1 | A | 67, -34.53 | 32, -9.10 | 1, -0.24 | 0, -0.02 |
| 938.7 | A | 69, -36.90 | 30, -9.00 | 1, -0.13 | 0, 0.00 |
| 940.5 | A | 69, -36.57 | 30, -8.85 | 1, -0.17 | 0, 0.00 |
| 948.4 | A | 66, -35.93 | 33, -10.03 | 0, -0.04 | 0, 0.00 |
| 958.3 | A | 75, -40.14 | 23, -6.83 | 2, -0.39 | 0, 0.00 |
| 959.5 | A | 75, -40.26 | 23, -6.95 | 2, -0.40 | 0, 0.00 |
| 963.0 | A | 75, -40.88 | 23, -6.78 | 2, -0.39 | 0, 0.00 |
| 979.0 | A | 75, -41.91 | 24, -7.29 | 2, -0.32 | 0, 0.00 |
| 982.7 | A | 78, -42.79 | 20, -6.05 | 2, -0.43 | 0, 0.00 |
| 984.3 | A | 77, -42.53 | 21, -6.35 | 2, -0.37 | 0, 0.00 |
| 990.4 | A | 78, -43.49 | 20, -6.15 | 2, -0.37 | 0, 0.00 |
| 1003.1 | A | 80, -45.69 | 17, -5.45 | 2, -0.50 | 0, 0.00 |
| 1012.4 | A | 79, -43.88* | 20, -7.00 | 1, -0.23 | 0, 0.00 |
| 1012.9 | A | 81, -49.97* | 18, -6.21* | 1, -0.30 | 0, 0.00 |
| 1016.4 | A | 83, -46.80* | 15, -2.89* | 2, -0.48 | 0, -0.01 |
| 1019.8 | A | 77, -44.11* | 23, -8.18* | 0, -0.06 | 0, 0.00 |
| 1023.0 | A | 85, -48.58* | 14, -4.77 | 1, -0.18 | 0, -0.01 |
| 1035.1 | A | 78, -46.30* | 22, -7.21 | 0, -0.05 | 0, -0.02 |
| 1037.1 | A | 77, -44.21 | 23, -7.23 | 0, -0.01 | 0, -0.01 |
| 1048.0 | A | 77, -45.63 | 23, -7.62 | 0, -0.01 | 0, -0.02 |
| 1050.6 | A | 78, -46.27 | 22, -7.08 | 0, -0.11 | 0, -0.02 |
| 1060.1 | A | 74, -44.65 | 26, -8.50 | 0, -0.02 | 0, -0.01 |
| 1072.8 | A | 74, -44.80 | 25, -8.34 | 0, -0.10 | 0, -0.01 |
| 1083.7 | A | 78, -47.10 | 22, -7.34 | 0, -0.05 | 0, -0.01 |
| 1090.0 | A | 78, -48.07 | 21, -7.20 | 0, -0.06 | 0, -0.01 |
| 1095.4 | A | 78, -47.93 | 22, -7.28 | 1, -0.13 | 0, 0.00 |
| 1102.9 | A | 75, -46.55 | 24, -8.27 | 1, -0.14 | 0, 0.00 |
| 1110.4 | A | 77, -47.70 | 23, -7.74 | 1, -0.13 | 0, -0.01 |
| 1118.7 | A | 75, -46.92 | 25, -8.60 | 0, -0.05 | 0, -0.01 |
| 1136.1 | A | 76, -48.20 | 24, -8.35 | 0, -0.12 | 0, 0.00 |
| 1148.8 | A | 79, -50.77 | 21, -7.37 | 0, -0.01 | 0, -0.01 |
| 1155.0 | A | 78, -50.60 | 22, -7.77 | 0, -0.03 | 0, 0.00 |
| 1161.5 | A | 78, -51.07 | 22, -7.87 | 0, -0.03 | 0, 0.00 |
| 1180.7 | A | 74, -48.92 | 26, -9.38 | 1, -0.13 | 0, 0.00 |

For a small change of mass, or a mode that the element dominates, and unless the mode mixes with a near one of its own symmetry, a shift is close to ω[√(1 − s(1 − m/m′)) − 1], where m and m′ are the two masses and s is the element's share of the kinetic energy. That is exact for a diatomic molecule, and for any mode to first order in the change of mass. For the mode at 1162 cm⁻¹ (A) with ¹⁸O that is 1161.5 × [√(1 − 0.781 × 0.1111) − 1] = -51.53 cm⁻¹, against -51.07 from the whole matrix. The shifts are harmonic, and leave out the change of volume and the disorder of a mixture of isotopes.

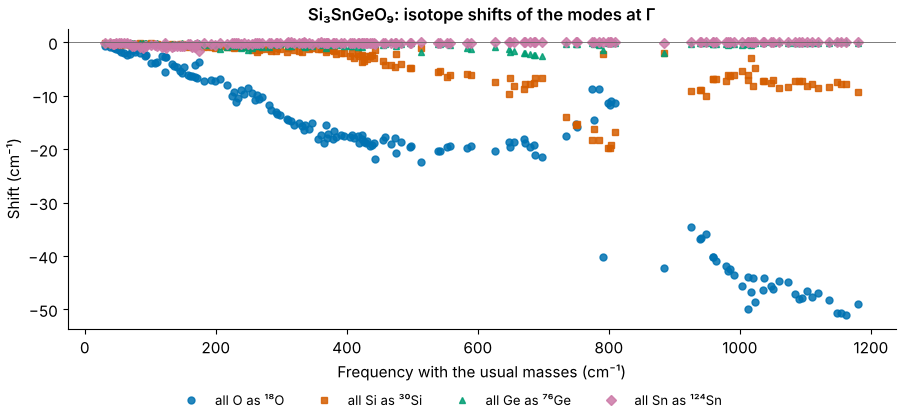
How far each real mode at Γ of ordering F1-127 (P1) moves when all atoms of one element are given another isotope's mass.
